# Thermoelectric transport: Dy3Au4F13, polymorph S1

The bands are VASP's, in r²SCAN, with a Hubbard U where the polymorph has one.

The nominal charges in Dy3Au4F13 are Dy +3, Au +1 and F -1.

## Thermoelectric transport in Dy3Au4F13 (S1)

The values are those of state S1, which stands for the polymorph. The bands, and any rates of scattering, are those of the calculation of the carriers.

### From the bands alone

The Seebeck coefficient S is the mean entropy that a carrier takes with it, over its charge. It depends on how the time between collisions changes with energy, and not on its size, so with few carriers, all of one kind, the bands nearly settle it. Rigid bands are filled to each doping. Two simple models show how much it hangs on the scattering: one time for all carriers, and a rate in proportion to the density of states, as sound waves give. σ/τ is the conductivity for each second of that one time. A mean S is tr(σS)/tr σ, in which each direction counts by its conductivity, so off-diagonal terms can put it outside the three entries shown. The second model's rate can turn the sign of S, which is that model's doing and no prediction. Where heat excites about as many carriers as the doping gives, electrons and holes cancel in S, which then hangs on the gap and on the ratio of their times.

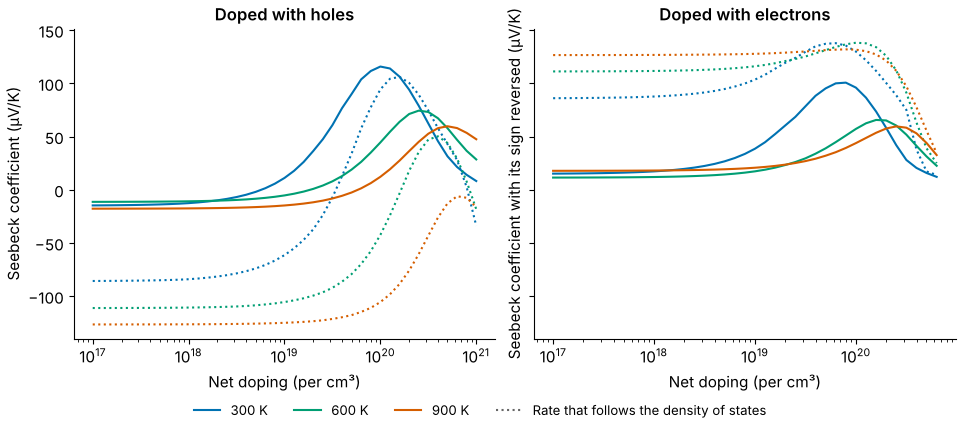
The Seebeck coefficient of Dy3Au4F13 (S1) from its bands alone, for grains side by side. Solid lines give every carrier the same time between collisions, and dotted ones a rate of scattering in proportion to the density of states.

With holes, BoltzTraP2's sums give the following, with S in μV/K:

| T (K) | Net doping per cm³ | Fermi level into the band (eV) | S xx | S yy | S zz | Mean S | Mean S in the second model | σ/τ (S/(m s)) |
| --- | --- | --- | --- | --- | --- | --- | --- | --- |
| 300 | 10¹⁷ | −0.030 | −16 | −12 | +162 | −15 | −86 | 3.95×10¹⁸ |
| 300 | 3×10¹⁷ | −0.030 | −15 | −12 | +162 | −14 | −85 | 3.95×10¹⁸ |
| 300 | 10¹⁸ | −0.030 | −14 | −11 | +164 | −13 | −84 | 3.94×10¹⁸ |
| 300 | 3×10¹⁸ | −0.029 | −8 | −6 | +170 | −7 | −79 | 3.95×10¹⁸ |
| 300 | 10¹⁹ | −0.025 | +11 | +11 | +186 | +11 | −61 | 3.96×10¹⁸ |
| 300 | 3×10¹⁹ | −0.015 | +60 | +53 | +216 | +58 | −11 | 4.16×10¹⁸ |
| 300 | 10²⁰ | +0.012 | +120 | +106 | +218 | +116 | +94 | 6.36×10¹⁸ |
| 300 | 3×10²⁰ | +0.067 | +69 | +60 | +148 | +66 | +78 | 1.43×10¹⁹ |
| 300 | 10²¹ | +0.253 | +12 | −2 | −35 | +8 | −34 | 2.72×10¹⁹ |
| 600 | 10¹⁷ | −0.041 | −17 | +1 | +129 | −11 | −111 | 9.11×10¹⁸ |
| 600 | 3×10¹⁷ | −0.041 | −16 | +1 | +129 | −11 | −111 | 9.11×10¹⁸ |
| 600 | 10¹⁸ | −0.041 | −16 | +1 | +130 | −11 | −111 | 9.11×10¹⁸ |
| 600 | 3×10¹⁸ | −0.040 | −15 | +2 | +132 | −10 | −110 | 9.09×10¹⁸ |
| 600 | 10¹⁹ | −0.037 | −10 | +6 | +137 | −5 | −105 | 9.08×10¹⁸ |
| 600 | 3×10¹⁹ | −0.029 | +3 | +16 | +151 | +7 | −93 | 9.06×10¹⁸ |
| 600 | 10²⁰ | −0.003 | +44 | +46 | +175 | +44 | −42 | 9.60×10¹⁸ |
| 600 | 3×10²⁰ | +0.060 | +77 | +67 | +144 | +74 | +45 | 1.38×10¹⁹ |
| 600 | 10²¹ | +0.224 | +35 | +10 | +9 | +29 | −18 | 2.54×10¹⁹ |
| 900 | 10¹⁷ | −0.059 | −23 | −4 | +110 | −18 | −127 | 1.29×10¹⁹ |
| 900 | 3×10¹⁷ | −0.059 | −23 | −4 | +110 | −18 | −127 | 1.29×10¹⁹ |
| 900 | 10¹⁸ | −0.059 | −23 | −4 | +110 | −17 | −126 | 1.28×10¹⁹ |
| 900 | 3×10¹⁸ | −0.058 | −22 | −3 | +111 | −17 | −126 | 1.28×10¹⁹ |
| 900 | 10¹⁹ | −0.055 | −20 | −1 | +113 | −15 | −125 | 1.28×10¹⁹ |
| 900 | 3×10¹⁹ | −0.048 | −13 | +3 | +120 | −9 | −122 | 1.27×10¹⁹ |
| 900 | 10²⁰ | −0.022 | +9 | +20 | +135 | +12 | −106 | 1.28×10¹⁹ |
| 900 | 3×10²⁰ | +0.041 | +53 | +47 | +133 | +51 | −47 | 1.45×10¹⁹ |
| 900 | 10²¹ | +0.189 | +55 | +27 | +60 | +47 | −16 | 2.28×10¹⁹ |

With four different tenths of the k-points left out of the fit, the mean S at 300 K and 10¹⁹ holes per cm³ is +10.1, +11.4, +10.9 and +11.7.

With electrons, BoltzTraP2's sums give the following, with S in μV/K:

| T (K) | Net doping per cm³ | Fermi level into the band (eV) | S xx | S yy | S zz | Mean S | Mean S in the second model | σ/τ (S/(m s)) |
| --- | --- | --- | --- | --- | --- | --- | --- | --- |
| 300 | 10¹⁷ | −0.013 | −16 | −13 | +161 | −15 | −86 | 3.96×10¹⁸ |
| 300 | 3×10¹⁷ | −0.013 | −17 | −13 | +161 | −16 | −86 | 3.96×10¹⁸ |
| 300 | 10¹⁸ | −0.013 | −19 | −15 | +159 | −17 | −88 | 3.97×10¹⁸ |
| 300 | 3×10¹⁸ | −0.012 | −24 | −19 | +152 | −22 | −91 | 4.00×10¹⁸ |
| 300 | 10¹⁹ | −0.008 | −41 | −33 | +129 | −39 | −104 | 4.10×10¹⁸ |
| 300 | 3×10¹⁹ | +0.003 | −81 | −66 | +49 | −76 | −128 | 4.58×10¹⁸ |
| 300 | 10²⁰ | +0.037 | −104 | −79 | −139 | −96 | −130 | 7.82×10¹⁸ |
| 300 | 3×10²⁰ | +0.128 | −35 | −20 | −70 | −31 | −79 | 1.72×10¹⁹ |
| 600 | 10¹⁷ | −0.002 | −17 | +1 | +129 | −11 | −111 | 9.12×10¹⁸ |
| 600 | 3×10¹⁷ | −0.002 | −17 | 0 | +129 | −12 | −111 | 9.12×10¹⁸ |
| 600 | 10¹⁸ | −0.002 | −17 | 0 | +128 | −12 | −112 | 9.12×10¹⁸ |
| 600 | 3×10¹⁸ | −0.001 | −18 | −1 | +126 | −13 | −113 | 9.13×10¹⁸ |
| 600 | 10¹⁹ | +0.002 | −23 | −4 | +120 | −17 | −116 | 9.18×10¹⁸ |
| 600 | 3×10¹⁹ | +0.010 | −35 | −14 | +99 | −29 | −125 | 9.36×10¹⁸ |
| 600 | 10²⁰ | +0.041 | −65 | −39 | +16 | −57 | −138 | 1.06×10¹⁹ |
| 600 | 3×10²⁰ | +0.142 | −59 | −39 | −49 | −54 | −97 | 1.76×10¹⁹ |
| 900 | 10¹⁷ | +0.016 | −23 | −4 | +110 | −18 | −127 | 1.29×10¹⁹ |
| 900 | 3×10¹⁷ | +0.016 | −23 | −4 | +110 | −18 | −127 | 1.29×10¹⁹ |
| 900 | 10¹⁸ | +0.016 | −23 | −4 | +109 | −18 | −127 | 1.29×10¹⁹ |
| 900 | 3×10¹⁸ | +0.017 | −24 | −5 | +109 | −19 | −127 | 1.29×10¹⁹ |
| 900 | 10¹⁹ | +0.019 | −26 | −6 | +106 | −21 | −128 | 1.29×10¹⁹ |
| 900 | 3×10¹⁹ | +0.028 | −32 | −11 | +97 | −27 | −130 | 1.31×10¹⁹ |
| 900 | 10²⁰ | +0.057 | −50 | −26 | +63 | −44 | −132 | 1.39×10¹⁹ |
| 900 | 3×10²⁰ | +0.160 | −64 | −45 | −11 | −59 | −101 | 1.91×10¹⁹ |

With four different tenths of the k-points left out of the fit, the mean S at 300 K and 10¹⁹ electrons per cm³ is −40.4, −38.0, −39.7 and −38.5.

### Limits

The error bar on a Seebeck coefficient from the bands alone is its largest change when a tenth of the k-points is left out of the fit. That covers the sampling alone, and not the functional or the model. Along [0 0 1] the holes' mass is over 3, so their motion that way would be by hopping, and band transport's values along it aren't to be believed. Along [0 0 1] the electrons' mass is over 3, so their motion that way would be by hopping, and band transport's values along it aren't to be believed. Heat excites so many carriers across this gap that a net doping of 10¹⁷ means 2.9×10¹⁹ holes or 2.9×10¹⁹ electrons per cm³ at 300 K, and the masses are for those. Spin–orbit coupling is left out of S1, though heavy elements make up much of a band edge in the run that relaxed the cell, so that side's mass is uncertain. The 4f electrons are held in the core, so their levels and moments, which may trap or scatter carriers, are left out. No power factor is given. The least direct gap is under 0.5 eV in the r²SCAN+rVV10 run that relaxed the cell, so the lightest mass is probably too small. The bands are taken as rigid, and as they are at 0 K. Whether the crystal can be doped so far, or survives these temperatures, isn't decided here.
